# Absorption with the atoms in motion: LiErAlPbBr9, polymorph F1

The nominal charges in LiErAlPbBr9 are Li +1, Er +3, Al +3, Pb +2 and Br -1.

## Absorption with the atoms in motion, of LiErAlPbBr9 in polymorph F1

Structure: F1-1 (P1), 26 atoms; these results are for that ordering alone

Displacing a supercell's atoms lets light drive transitions that the static crystal forbids, by momentum or by symmetry, and it shifts and smears the allowed ones. So the independent-particle spectrum of the main supercell of 52 atoms, from the calculation of the gap against temperature, is compared at rest and as displaced for 300 K. Each is VASP's, in r²SCAN+rVV10 at the held density, on a 3×3×2 mesh of 9 distinct wave vectors, with Gaussians of 0.1 eV. It is used up to 6.79 eV, within which the empty bands cover every transition. The density comes from one wave vector and the mesh need not have the crystal's symmetry, so directions that should be alike can differ a little.

### At rest

The least gap on the mesh is 4.0716 eV. VASP printed these diagonal components:

```
  frequency dependent IMAGINARY DIELECTRIC FUNCTION (independent particle, no local field effects) density-density
     E(ev)      X         Y         Z
    3.000000    0.000000    0.000000    0.000000
    3.100000    0.000000    0.000000    0.000000
    3.200000    0.000000    0.000000    0.000000
    3.300000    0.000000    0.000000    0.000000
    3.400000    0.000000    0.000000    0.000000
    3.500000    0.000000    0.000000    0.000000
    3.600000    0.000000    0.000000    0.000000
    3.700000    0.000000    0.000000    0.000000
    3.800000    0.000000    0.000000    0.000000
    3.900000    0.000002    0.000002    0.000001
    4.000000    0.000268    0.000332    0.000183
    4.100000    0.007730    0.009117    0.006632
    4.200000    0.066180    0.055703    0.058764
    4.300000    0.220122    0.167386    0.176848
    4.400000    0.538790    0.600258    0.353197
    4.500000    1.193707    1.121837    0.512133
    4.600000    1.600286    1.029255    0.809912
    4.700000    1.819027    1.308324    1.384030
    4.800000    2.253919    1.971978    2.128346
    4.900000    2.967585    2.400968    3.120092
    5.000000    3.947686    3.397173    4.245461
    5.100000    5.284226    5.177772    5.555784
    5.200000    6.193685    6.320141    6.988508
    5.300000    6.254826    5.854582    6.829834
    5.400000    6.390250    5.190585    6.191394
    5.500000    6.163887    4.914523    6.272419
    5.600000    6.215024    4.571976    6.775589
    5.700000    5.942283    4.516843    6.368893
    5.800000    5.343120    4.858446    5.482074
    5.900000    4.815331    4.973818    4.668358
    6.000000    4.093305    4.720728    4.216961
    6.100000    3.289098    4.163193    3.936495
    6.200000    2.809419    3.424572    3.282815
    6.300000    2.472464    2.657804    2.718873
    6.400000    2.314278    2.270129    2.420904
    6.500000    2.250884    2.085164    2.137711
    6.600000    2.236036    2.039211    1.941475
    6.700000    2.228757    2.053000    1.928336
```

### At 300 K, pattern 1, forward

The least gap on the mesh is 3.8221 eV. VASP printed these diagonal components:

```
  frequency dependent IMAGINARY DIELECTRIC FUNCTION (independent particle, no local field effects) density-density
     E(ev)      X         Y         Z
    3.000000    0.000000    0.000000    0.000000
    3.100000    0.000000    0.000000    0.000000
    3.200000    0.000000    0.000000    0.000000
    3.300000    0.000000    0.000000    0.000000
    3.400000    0.000000    0.000000    0.000000
    3.500000    0.000000    0.000000    0.000000
    3.600000    0.000022    0.000020    0.000016
    3.700000    0.001363    0.001017    0.000821
    3.800000    0.015557    0.011248    0.008492
    3.900000    0.051755    0.045895    0.032443
    4.000000    0.108510    0.087285    0.086206
    4.100000    0.252195    0.187118    0.188715
    4.200000    0.524519    0.415753    0.371835
    4.300000    0.753075    0.660785    0.621372
    4.400000    1.098146    0.982131    0.880207
    4.500000    1.628484    1.474364    1.205853
    4.600000    2.073314    1.860126    1.642075
    4.700000    2.457166    2.126118    2.107335
    4.800000    3.140240    2.830426    2.621703
    4.900000    4.120818    3.583836    3.153720
    5.000000    4.866697    4.121653    3.883395
    5.100000    4.880485    4.393561    4.659021
    5.200000    5.189243    4.849390    5.261924
    5.300000    5.343501    5.221581    6.033596
    5.400000    5.235280    5.382645    6.583626
    5.500000    5.160654    4.793027    6.211480
    5.600000    4.897245    4.155472    5.765726
    5.700000    4.647832    4.139507    5.253094
    5.800000    4.313551    4.083658    4.792145
    5.900000    4.030976    3.722879    4.388517
    6.000000    3.584185    3.497418    4.204173
    6.100000    3.142700    3.474217    3.969963
    6.200000    2.985374    3.288473    3.725722
    6.300000    2.921502    3.030688    3.420844
    6.400000    2.907984    2.841055    3.146444
    6.500000    2.823084    2.692994    2.933795
    6.600000    2.717019    2.630648    2.721318
    6.700000    2.903359    2.606244    2.568707
```

### At 300 K, pattern 1, reversed

The least gap on the mesh is 3.8108 eV. VASP printed these diagonal components:

```
  frequency dependent IMAGINARY DIELECTRIC FUNCTION (independent particle, no local field effects) density-density
     E(ev)      X         Y         Z
    3.000000    0.000000    0.000000    0.000000
    3.100000    0.000000    0.000000    0.000000
    3.200000    0.000000    0.000000    0.000000
    3.300000    0.000000    0.000000    0.000000
    3.400000    0.000000    0.000000    0.000000
    3.500000    0.000000    0.000000    0.000000
    3.600000    0.000003    0.000003    0.000006
    3.700000    0.000264    0.000216    0.000443
    3.800000    0.003449    0.002910    0.006666
    3.900000    0.017967    0.015138    0.032175
    4.000000    0.080845    0.065943    0.098063
    4.100000    0.217149    0.197610    0.224868
    4.200000    0.479493    0.447288    0.474164
    4.300000    0.915590    0.707948    0.809688
    4.400000    1.442403    1.073500    1.101110
    4.500000    1.906141    1.488758    1.523919
    4.600000    2.252047    1.888433    2.256265
    4.700000    2.605477    2.085378    3.164465
    4.800000    3.045609    2.532116    3.946392
    4.900000    3.628992    3.484650    4.662324
    5.000000    4.545677    4.527920    5.366214
    5.100000    5.077635    5.100350    5.658264
    5.200000    5.271976    5.116768    5.790159
    5.300000    5.696754    5.047073    5.871274
    5.400000    5.719187    4.798306    5.881614
    5.500000    5.577700    4.778300    5.661417
    5.600000    5.468710    4.362460    5.147595
    5.700000    5.103079    4.081742    4.811775
    5.800000    4.573817    4.050232    4.413139
    5.900000    4.321121    3.796077    4.080867
    6.000000    3.893540    3.644001    3.594562
    6.100000    3.415175    3.380845    3.052178
    6.200000    3.231219    3.104953    2.778650
    6.300000    3.151009    2.940557    2.582596
    6.400000    3.093407    2.775359    2.530327
    6.500000    2.993262    2.669832    2.581280
    6.600000    3.123023    2.530877    2.618055
    6.700000    3.240446    2.564963    2.685497
```

### At 300 K, pattern 2, forward

The least gap on the mesh is 3.5464 eV. VASP printed these diagonal components:

```
  frequency dependent IMAGINARY DIELECTRIC FUNCTION (independent particle, no local field effects) density-density
     E(ev)      X         Y         Z
    3.000000    0.000000    0.000000    0.000000
    3.100000    0.000000    0.000000    0.000000
    3.200000    0.000000    0.000000    0.000000
    3.300000    0.000001    0.000015    0.000000
    3.400000    0.000139    0.001060    0.000026
    3.500000    0.003582    0.011727    0.000784
    3.600000    0.021266    0.039296    0.006800
    3.700000    0.059478    0.102036    0.025713
    3.800000    0.122813    0.132487    0.067725
    3.900000    0.200050    0.179651    0.150434
    4.000000    0.320317    0.333674    0.348670
    4.100000    0.450338    0.428100    0.643405
    4.200000    0.562180    0.439193    0.784297
    4.300000    0.922799    0.590057    1.006708
    4.400000    1.267381    0.852047    1.183057
    4.500000    1.339352    1.175317    1.331994
    4.600000    1.572885    1.593040    1.692583
    4.700000    2.131381    2.154390    2.378170
    4.800000    2.808016    2.480779    3.142600
    4.900000    3.408217    2.832399    3.952476
    5.000000    4.108347    3.628969    4.551867
    5.100000    4.923574    4.497014    5.359138
    5.200000    5.396400    5.028421    5.663710
    5.300000    5.494987    5.079113    5.768542
    5.400000    5.572480    5.049052    5.745703
    5.500000    5.669677    4.891436    5.381540
    5.600000    5.428472    4.581113    4.922569
    5.700000    4.757435    4.425186    4.597963
    5.800000    4.321984    4.345104    4.530084
    5.900000    4.098430    4.028121    4.341291
    6.000000    3.955511    3.683771    4.138980
    6.100000    3.779985    3.349144    3.767688
    6.200000    3.484849    3.174611    3.152876
    6.300000    3.107926    2.994304    2.831183
    6.400000    2.927607    2.807486    2.677145
    6.500000    2.903592    2.725553    2.577099
    6.600000    2.930505    2.653502    2.556274
    6.700000    2.966453    2.622516    2.580468
```

### At 300 K, pattern 2, reversed

The least gap on the mesh is 3.5259 eV. VASP printed these diagonal components:

```
  frequency dependent IMAGINARY DIELECTRIC FUNCTION (independent particle, no local field effects) density-density
     E(ev)      X         Y         Z
    3.000000    0.000000    0.000000    0.000000
    3.100000    0.000000    0.000000    0.000000
    3.200000    0.000000    0.000000    0.000000
    3.300000    0.000008    0.000011    0.000011
    3.400000    0.000486    0.000468    0.000599
    3.500000    0.007222    0.003281    0.007456
    3.600000    0.027059    0.006604    0.029629
    3.700000    0.030530    0.010714    0.071284
    3.800000    0.029592    0.027175    0.091740
    3.900000    0.115689    0.123017    0.161504
    4.000000    0.290197    0.260176    0.285602
    4.100000    0.496911    0.379272    0.397321
    4.200000    1.004486    0.695963    0.564096
    4.300000    1.364131    1.072218    0.830880
    4.400000    1.394816    1.160956    1.124845
    4.500000    2.150080    1.391630    1.492355
    4.600000    2.818892    1.906734    2.074618
    4.700000    3.052141    2.786975    2.888160
    4.800000    3.405017    3.703716    3.933812
    4.900000    4.033968    4.451583    4.568439
    5.000000    4.660554    4.966639    4.584106
    5.100000    5.171647    5.374778    4.706756
    5.200000    5.323968    4.980994    4.907960
    5.300000    5.126953    4.240464    4.907070
    5.400000    5.037066    4.123107    5.293822
    5.500000    4.730457    4.161862    6.045368
    5.600000    4.667909    4.388281    5.839098
    5.700000    4.706565    4.698401    4.935680
    5.800000    4.272822    4.607267    4.377208
    5.900000    3.701420    4.367555    4.132372
    6.000000    3.185049    3.876052    3.937239
    6.100000    3.052929    3.424879    4.035754
    6.200000    3.057830    2.903253    3.796290
    6.300000    2.978293    2.564344    3.161488
    6.400000    2.796141    2.508733    2.606433
    6.500000    2.640428    2.506721    2.376692
    6.600000    2.667119    2.606626    2.382505
    6.700000    2.882229    2.659128    2.413455
```

### The onset and the weight

VASP's data file has the same curves more finely. Averaged over the three directions, over steps of 0.02 eV, and over each pair of arrangements, they are:

```
E (eV), at rest, pattern 1, pattern 2
3.36 0.0000 0.0000 0.0001
3.38 0.0000 0.0000 0.0002
3.40 0.0000 0.0000 0.0005
3.42 0.0000 0.0000 0.0009
3.44 0.0000 0.0000 0.0015
3.46 0.0000 0.0000 0.0025
3.48 0.0000 0.0000 0.0039
3.50 0.0000 0.0000 0.0057
3.52 0.0000 0.0000 0.0080
3.54 0.0000 0.0000 0.0108
3.56 0.0000 0.0000 0.0140
3.58 0.0000 0.0000 0.0177
3.60 0.0000 0.0000 0.0218
3.62 0.0000 0.0000 0.0265
3.64 0.0000 0.0001 0.0318
3.66 0.0000 0.0002 0.0376
3.68 0.0000 0.0004 0.0437
3.70 0.0000 0.0007 0.0499
3.72 0.0000 0.0013 0.0559
3.74 0.0000 0.0022 0.0614
3.76 0.0000 0.0036 0.0667
3.78 0.0000 0.0055 0.0722
3.80 0.0000 0.0081 0.0787
3.82 0.0000 0.0114 0.0873
3.84 0.0000 0.0154 0.0988
3.86 0.0000 0.0202 0.1138
3.88 0.0000 0.0259 0.1326
3.90 0.0000 0.0326 0.1553
3.92 0.0000 0.0405 0.1813
3.94 0.0000 0.0497 0.2103
3.96 0.0000 0.0605 0.2414
3.98 0.0001 0.0731 0.2737
4.00 0.0003 0.0880 0.3064
4.02 0.0006 0.1054 0.3390
4.04 0.0012 0.1258 0.3709
4.06 0.0025 0.1499 0.4024
4.08 0.0046 0.1783 0.4338
4.10 0.0079 0.2116 0.4660
4.12 0.0131 0.2504 0.5001
4.14 0.0205 0.2947 0.5371
4.16 0.0307 0.3438 0.5782
4.18 0.0439 0.3968 0.6242
4.20 0.0604 0.4523 0.6754
4.22 0.0800 0.5092 0.7315
4.24 0.1024 0.5667 0.7911
4.26 0.1275 0.6249 0.8518
4.28 0.1558 0.6840 0.9103
4.30 0.1885 0.7449 0.9640
4.32 0.2279 0.8083 1.0112
4.34 0.2769 0.8750 1.0521
4.36 0.3377 0.9451 1.0888
4.38 0.4117 1.0190 1.1249
4.40 0.4980 1.0965 1.1643
4.42 0.5929 1.1778 1.2104
4.44 0.6908 1.2629 1.2652
4.46 0.7853 1.3517 1.3293
4.48 0.8702 1.4437 1.4016
4.50 0.9416 1.5380 1.4804
4.52 0.9982 1.6333 1.5641
4.54 1.0420 1.7280 1.6518
4.56 1.0773 1.8205 1.7435
4.58 1.1103 1.9097 1.8403
4.60 1.1471 1.9952 1.9436
4.62 1.1927 2.0776 2.0546
4.64 1.2507 2.1590 2.1736
4.66 1.3224 2.2421 2.2996
4.68 1.4075 2.3299 2.4308
4.70 1.5044 2.4249 2.5653
4.72 1.6119 2.5283 2.7011
4.74 1.7282 2.6405 2.8373
4.76 1.8524 2.7606 2.9736
4.78 1.9830 2.8873 3.1098
4.80 2.1182 3.0197 3.2456
4.82 2.2563 3.1575 3.3801
4.84 2.3956 3.3010 3.5118
4.86 2.5361 3.4511 3.6389
4.88 2.6796 3.6086 3.7599
4.90 2.8304 3.7727 3.8741
4.92 2.9938 3.9409 3.9824
4.94 3.1757 4.1086 4.0874
4.96 3.3805 4.2700 4.1926
4.98 3.6104 4.4189 4.3017
5.00 3.8648 4.5507 4.4172
5.02 4.1404 4.6633 4.5387
5.04 4.4320 4.7574 4.6634
5.06 4.7332 4.8356 4.7864
5.08 5.0375 4.9022 4.9019
5.10 5.3387 4.9613 5.0044
5.12 5.6302 5.0167 5.0893
5.14 5.9039 5.0713 5.1536
5.16 6.1489 5.1271 5.1957
5.18 6.3513 5.1854 5.2157
5.20 6.4965 5.2467 5.2159
5.22 6.5739 5.3102 5.2006
5.24 6.5812 5.3738 5.1755
5.26 6.5272 5.4344 5.1472
5.28 6.4301 5.4891 5.1217
5.30 6.3133 5.5350 5.1035
5.32 6.1987 5.5707 5.0947
5.34 6.1010 5.5954 5.0957
5.36 6.0255 5.6088 5.1050
5.38 5.9691 5.6103 5.1198
5.40 5.9243 5.5993 5.1368
5.42 5.8845 5.5752 5.1526
5.44 5.8470 5.5384 5.1638
5.46 5.8146 5.4898 5.1676
5.48 5.7922 5.4309 5.1619
5.50 5.7846 5.3633 5.1462
5.52 5.7925 5.2887 5.1213
5.54 5.8116 5.2090 5.0894
5.56 5.8341 5.1267 5.0528
5.58 5.8506 5.0448 5.0133
5.60 5.8530 4.9666 4.9710
5.62 5.8366 4.8948 4.9248
5.64 5.8006 4.8308 4.8731
5.66 5.7476 4.7741 4.8152
5.68 5.6821 4.7225 4.7522
5.70 5.6091 4.6727 4.6870
5.72 5.5329 4.6215 4.6232
5.74 5.4560 4.5661 4.5637
5.76 5.3796 4.5053 4.5093
5.78 5.3037 4.4397 4.4586
5.80 5.2278 4.3711 4.4090
5.82 5.1509 4.3021 4.3574
5.84 5.0719 4.2354 4.3020
5.86 4.9904 4.1724 4.2420
5.88 4.9061 4.1134 4.1781
5.90 4.8190 4.0567 4.1115
5.92 4.7294 4.0000 4.0438
5.94 4.6372 3.9407 3.9769
5.96 4.5423 3.8769 3.9124
5.98 4.4444 3.8083 3.8519
6.00 4.3435 3.7362 3.7964
6.02 4.2395 3.6630 3.7465
6.04 4.1328 3.5915 3.7010
6.06 4.0234 3.5239 3.6580
6.08 3.9113 3.4620 3.6146
6.10 3.7960 3.4062 3.5681
6.12 3.6773 3.3559 3.5164
6.14 3.5549 3.3100 3.4589
6.16 3.4291 3.2671 3.3963
6.18 3.3010 3.2259 3.3299
6.20 3.1724 3.1858 3.2616
6.22 3.0457 3.1466 3.1931
6.24 2.9240 3.1087 3.1258
6.26 2.8104 3.0727 3.0606
6.28 2.7075 3.0391 2.9984
6.30 2.6172 3.0080 2.9399
6.32 2.5402 2.9795 2.8858
6.34 2.4757 2.9531 2.8366
6.36 2.4219 2.9284 2.7927
6.38 2.3760 2.9050 2.7541
6.40 2.3353 2.8825 2.7209
6.42 2.2971 2.8607 2.6926
6.44 2.2602 2.8397 2.6689
6.46 2.2241 2.8195 2.6493
6.48 2.1897 2.8003 2.6336
6.50 2.1582 2.7825 2.6220
6.52 2.1308 2.7662 2.6147
6.54 2.1086 2.7518 2.6124
6.56 2.0918 2.7395 2.6151
6.58 2.0801 2.7300 2.6223
6.60 2.0724 2.7237 2.6328
6.62 2.0674 2.7215 2.6450
6.64 2.0641 2.7238 2.6571
6.66 2.0626 2.7312 2.6681
6.68 2.0641 2.7439 2.6780
6.70 2.0704 2.7619 2.6874
6.72 2.0832 2.7849 2.6974
6.74 2.1031 2.8123 2.7089
6.76 2.1293 2.8430 2.7223
```

Each is summed from zero, a row standing for 0.01 eV on either side, and the table gives the photon energy by which the area reaches each value. Areas are used since the mesh leaves spikes in the curve itself.

| Area under ε₂ from zero (eV) | Reached at rest by (eV) | At 300 K, pattern 1 (eV) | At 300 K, pattern 2 (eV) | Shift (meV) |
| --- | --- | --- | --- | --- |
| 0.01 | 4.271 | 4.021 | 3.781 | −370 ± 120 |
| 0.03 | 4.359 | 4.133 | 3.941 | −322 ± 96 |
| 0.1 | 4.478 | 4.280 | 4.133 | −271 ± 74 |
| 0.3 | 4.661 | 4.475 | 4.375 | −236 ± 50 |
| 1 | 4.970 | 4.798 | 4.753 | −194 ± 22 |
| 3 | 5.329 | 5.247 | 5.219 | −96 ± 14 |

The area in each window, in eV, shows how the motion changes the absorption there.

| Window (eV) | At rest | At 300 K |
| --- | --- | --- |
| 3.0 to 3.5 | 0.0000 | 0.0001 ± 0.0001 |
| 3.5 to 4.0 | 0.0000 | 0.0264 ± 0.0185 |
| 4.0 to 4.5 | 0.1200 | 0.3715 ± 0.0429 |
| 4.5 to 5.0 | 0.9922 | 1.4404 ± 0.0158 |
| 5.0 to 5.5 | 2.9004 | 2.5838 ± 0.0539 |
| 5.5 to 6.0 | 2.6615 | 2.2640 ± 0.0022 |
| 6.0 to 6.5 | 1.5143 | 1.5701 ± 0.0018 |

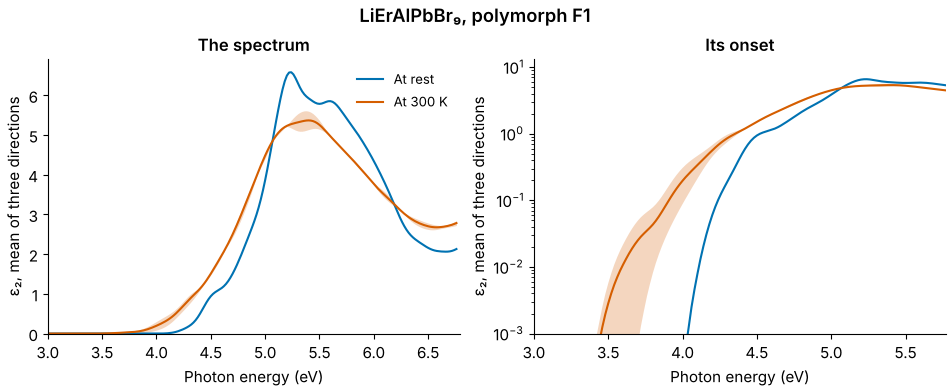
The imaginary part of the permittivity in a supercell of 52 atoms, at rest and displaced as at 300 K, on a linear and a logarithmic scale. The shading spans the two pairs of arrangements. Both curves have the same Gaussian smearing of 0.1 eV.

### Limits

The mesh's least gap at rest is 4.07 eV, against 4.06 eV at the wave vectors where the gap's shift is followed. A mesh this coarse can leave false peaks in either curve, and no finer one was tried.

The smallest areas can follow the smearing's tail and each arrangement's outermost levels, whose least gaps on the mesh are 3.82, 3.81, 3.55 and 3.53 eV. Those depend on the supercell's size, so these shifts aren't the gap's.

Electrons and holes don't interact, the gap is that of r²SCAN+rVV10, and spin–orbit coupling, thermal expansion and polar waves longer than the supercell are left out.

The bars are half the difference between two pairs of arrangements, and at least one in the last digit. They cover sampling alone, and two pairs can agree by chance.

The displacements are those of PET-MAD's harmonic phonons, and DFT's restoring work on them is 1.26 times the harmonic one.

### Wall time and hardware

VASP, r²SCAN+rVV10, self-consistent density and optical spectrum of a supercell of 52 atoms: a median of 11 min of wall time each (8 to 13 over 5 runs, to the nearest minute), on 60 virtual x86-64 CPUs of shared hosts, with one rank on each or on every other one
